# Local structure and the atoms' vibrations: TlAgAs3AuO9, polymorph S32

The nominal charges in TlAgAs3AuO9 are Tl +1, Ag +1, As +5, Au +1 and O -2.

The phonons here are calculated in the learned interatomic potential that was used for the structure search.

Total scattering and X-ray absorption fine structure see distances between atoms, blurred by vibration. Neighbours tend to move together, so the blur is less than their separate motions would give. For two atoms joined by the unit vector d, the mean square relative displacement is σ² = d·U₁·d + d·U₂·d − 2⟨(d·u₁)(d·u₂)⟩, where U is an atom's own mean square displacement and the last term is summed over all the phonons with their phases.

Polymorph S32's values are those of ordering S32 (C2/m, 30 atoms) alone. It stands for 100% of the weight at 300 K, which is its own and that of any other orderings that weren't calculated and are assigned to it. It is periodic, so disorder among the sites isn't included.

## Polymorph S32

The phonons are the learned potential's, from a supercell of 3510 atoms and a mesh of 10×8×8 wave vectors. Distances are those of its static structure, with no thermal expansion.

### Near contacts

Each row is a set of contacts that symmetry makes equal, in the first shell of its two elements. Two elements are listed if their shortest distance is within 1.25 times the larger of their nearest-neighbour distances. A shell ends at the widest gap in their distances that begins within 1.35 times the shortest. σ² is in Å². The last column is the share of the two atoms' separate motion at 300 K that their moving together removes.

| Pair | Length (Å) | In the primitive cell | σ² at 20 K | σ² at 100 K | σ² at 200 K | σ² at 300 K | σ² at 450 K | σ² at 600 K | Correlation |
| --- | --- | --- | --- | --- | --- | --- | --- | --- | --- |
| As–O | 1.792 | 4 | 0.0020 | 0.0020 | 0.0021 | 0.0023 | 0.0028 | 0.0034 | 73% |
| As–O | 1.798 | 4 | 0.0020 | 0.0020 | 0.0021 | 0.0024 | 0.0028 | 0.0034 | 73% |
| As–O | 1.804 | 4 | 0.0021 | 0.0021 | 0.0022 | 0.0024 | 0.0029 | 0.0035 | 72% |
| As–O | 1.816 | 4 | 0.0021 | 0.0022 | 0.0023 | 0.0025 | 0.0031 | 0.0038 | 72% |
| As–O | 1.817 | 4 | 0.0021 | 0.0022 | 0.0023 | 0.0025 | 0.0031 | 0.0038 | 71% |
| As–O | 1.832 | 4 | 0.0022 | 0.0022 | 0.0023 | 0.0026 | 0.0033 | 0.0040 | 69% |
| As–O | 1.835 | 4 | 0.0022 | 0.0022 | 0.0024 | 0.0027 | 0.0033 | 0.0041 | 70% |
| As–O | 1.884 | 4 | 0.0024 | 0.0025 | 0.0028 | 0.0033 | 0.0042 | 0.0053 | 62% |
| As–O | 1.888 | 4 | 0.0024 | 0.0025 | 0.0029 | 0.0034 | 0.0044 | 0.0054 | 63% |
| Ag–O | 2.123 | 2 | 0.0024 | 0.0025 | 0.0030 | 0.0036 | 0.0047 | 0.0060 | 63% |
| Ag–O | 2.124 | 2 | 0.0024 | 0.0025 | 0.0030 | 0.0036 | 0.0047 | 0.0060 | 63% |
| Au–O | 2.028 | 4 | 0.0019 | 0.0020 | 0.0022 | 0.0025 | 0.0032 | 0.0040 | 71% |
| Tl–O | 2.612 | 4 | 0.0032 | 0.0049 | 0.0078 | 0.0109 | 0.0158 | 0.0207 | 31% |
| Tl–O | 2.779 | 2 | 0.0039 | 0.0072 | 0.0124 | 0.0177 | 0.0260 | 0.0343 | 19% |
| Tl–O | 2.820 | 2 | 0.0043 | 0.0059 | 0.0090 | 0.0126 | 0.0181 | 0.0238 | 26% |
| Tl–O | 2.856 | 4 | 0.0036 | 0.0062 | 0.0105 | 0.0149 | 0.0217 | 0.0286 | 17% |
| Tl–Ag | 2.984 | 2 | 0.0028 | 0.0054 | 0.0099 | 0.0146 | 0.0218 | 0.0290 | 48% |
| Tl–Au | 3.236 | 4 | 0.0026 | 0.0060 | 0.0113 | 0.0168 | 0.0252 | 0.0335 | 20% |

Where a shell is narrow, a measurement sees its thermal σ² and the static variance of its lengths added together. By kind, and split at any gap of over 0.2 Å, these are:

| Pair | Contacts in the primitive cell | Mean length (Å) | Static variance (Å²) | Thermal σ² at 20 K (Å²) | At 300 K | Range of lengths (Å) | Range of σ² at 300 K |
| --- | --- | --- | --- | --- | --- | --- | --- |
| As–O | 36 | 1.830 | 0.0011 | 0.0022 | 0.0027 | 1.792 to 1.888 | 0.0023 to 0.0034 |
| Ag–O | 4 | 2.123 | 0.0000 | 0.0024 | 0.0036 | 2.123 to 2.124 | 0.0036 to 0.0036 |
| Au–O | 4 | 2.028 | 0.0000 | 0.0019 | 0.0025 | 2.028 to 2.028 | 0.0025 to 0.0025 |
| Tl–O | 12 | 2.756 | 0.0110 | 0.0036 | 0.0137 | 2.612 to 2.856 | 0.0109 to 0.0177 |
| Tl–Ag | 2 | 2.984 | 0.0000 | 0.0028 | 0.0146 | 2.984 to 2.984 | 0.0146 to 0.0146 |
| Tl–Au | 4 | 3.236 | 0.0000 | 0.0026 | 0.0168 | 3.236 to 3.236 | 0.0168 to 0.0168 |

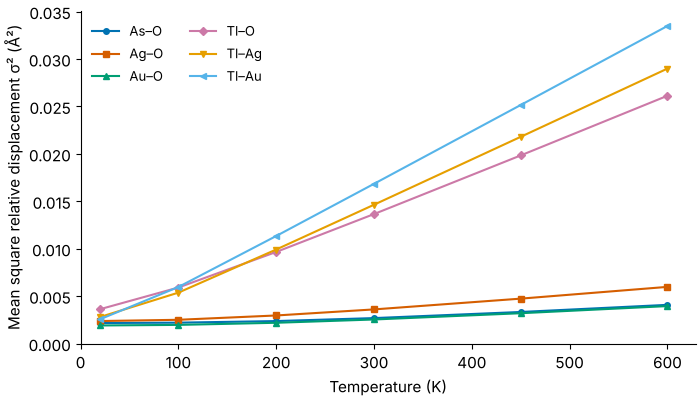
The mean σ² of each kind of near contact in S32. A stiff bond has a small value that rises slowly.

### Pair distribution

Every pair within 13.5 Å adds a Gaussian of variance σ² at its distance. With ρᵢⱼ(r) the pairs of two elements per Å and per atom, each counted from both of its atoms, ρ the atoms per Å³ and w an element's weight, G(r) = Σ wᵢ·wⱼ·ρᵢⱼ(r)/(⟨w⟩²·r) − 4πr·ρ. Here ρ = 1/12.727. For X-rays w is taken as the atomic number, and for neutrons it is the natural element's scattering length in pymatgen's table. At 300 K, in 1/Å²:

| r (Å) | X-rays | neutrons |
| --- | --- | --- |
| 1.20 | −1.18 | −1.18 |
| 1.30 | −1.28 | −1.28 |
| 1.40 | −1.38 | −1.38 |
| 1.50 | −1.48 | −1.48 |
| 1.60 | −1.58 | −1.58 |
| 1.70 | −1.35 | −0.92 |
| 1.80 | 1.71 | 6.33 |
| 1.90 | −0.27 | 1.82 |
| 2.00 | −0.90 | −0.60 |
| 2.10 | −1.25 | −0.98 |
| 2.20 | −1.95 | −1.78 |
| 2.30 | −2.13 | −1.12 |
| 2.40 | −2.19 | −1.31 |
| 2.50 | −2.07 | −1.01 |
| 2.60 | −1.51 | 2.17 |
| 2.70 | −0.52 | 2.62 |
| 2.80 | 1.74 | 1.58 |
| 2.90 | 1.27 | −0.72 |
| 3.00 | 0.48 | −1.81 |
| 3.10 | 0.53 | −1.47 |
| 3.20 | 0.96 | −0.62 |
| 3.30 | 0.97 | −0.32 |
| 3.40 | 2.73 | 1.18 |
| 3.50 | 4.44 | 3.71 |
| 3.60 | 1.66 | 2.13 |
| 3.70 | −0.43 | −0.42 |
| 3.80 | −1.03 | −1.91 |
| 3.90 | −1.13 | −2.45 |
| 4.00 | −0.64 | −2.32 |
| 4.10 | −0.74 | −1.81 |
| 4.20 | −0.17 | 0.68 |
| 4.30 | −0.34 | 0.38 |
| 4.40 | −0.34 | −1.40 |
| 4.50 | 0.89 | −0.28 |
| 4.60 | 0.57 | 0.99 |
| 4.70 | −1.20 | 1.15 |
| 4.80 | −1.14 | 2.28 |
| 4.90 | −1.05 | 1.92 |
| 5.00 | −1.80 | −0.18 |
| 5.10 | −0.53 | 0.05 |
| 5.20 | 0.71 | 0.43 |
| 5.30 | 1.71 | 0.21 |
| 5.40 | 1.68 | −0.47 |
| 5.50 | 0.92 | −1.23 |
| 5.60 | 0.51 | −1.40 |
| 5.70 | −0.44 | −0.71 |
| 5.80 | −1.54 | −0.13 |
| 5.90 | −1.39 | 0.45 |
| 6.00 | −0.57 | 0.66 |
| 6.10 | −0.86 | −0.81 |
| 6.20 | −1.29 | −1.33 |
| 6.30 | −0.07 | 0.13 |
| 6.40 | 2.59 | 2.08 |
| 6.50 | 1.81 | 0.87 |
| 6.60 | −0.85 | −1.47 |
| 6.70 | −2.04 | −1.95 |
| 6.80 | −2.14 | −1.80 |
| 6.90 | −1.60 | −1.45 |
| 7.00 | −0.50 | 0.24 |
| 7.10 | 0.02 | 2.19 |
| 7.20 | −0.22 | 1.66 |
| 7.30 | 1.05 | 0.95 |
| 7.40 | 3.65 | 1.25 |
| 7.50 | 3.74 | 0.38 |
| 7.60 | 2.25 | 0.46 |
| 7.70 | 1.08 | 1.21 |
| 7.80 | 1.19 | 1.40 |
| 7.90 | 0.26 | −0.37 |
| 8.00 | −1.83 | −2.67 |

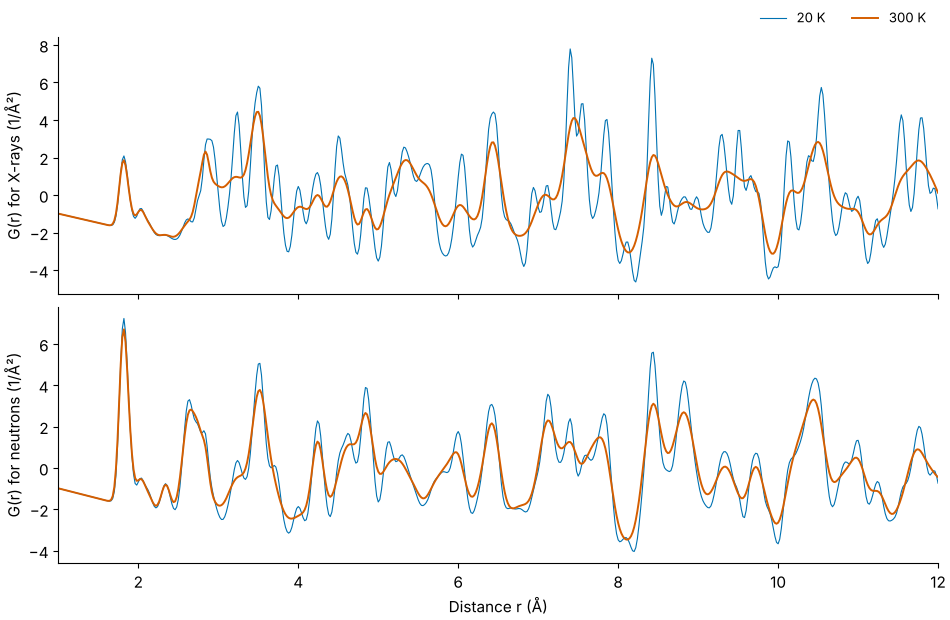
The reduced pair distribution function of S32 at 20 and 300 K, weighted for X-rays and for neutrons. The peaks' widths come from harmonic vibration alone, with no instrument's blur.

### Kinetic energies and isotopes

An atom's kinetic energy K is half of its share of every mode's energy, and its mean force constant is its mass times its mean square angular frequency. K exceeds the classical 3kT/2 by an amount that, when hot, goes as the force constant over the mass, so among one element's sites the stiffest draws the heavy isotopes most. Modes too soft to count elsewhere are given their classical energy here. For a nominal isotope one unit heavier than the element's mean mass m, whether or not it has one, ln β = (K/kT − 3/2)/(m + 1), to first order in the mass. For the first site below at 300 K that is (59.871/25.852 − 1.5)/(16.00 + 1) = 48.00×10⁻³. Between two phases at equilibrium the difference of their 1000 ln β is the vibrational part of the fractionation, per thousand. In the heaviest elements the nucleus's size matters more.

| Element | Atoms | Nearest neighbour (Å) | K at 20 K (meV) | K at 300 K | K at 600 K | Force constant (N/m) | 1000 ln β at 300 K | At 600 K |
| --- | --- | --- | --- | --- | --- | --- | --- | --- |
| O | 2 | 1.832 | 50.013 | 59.871 | 89.273 | 310 | 48.00 | 13.33 |
| O | 4 | 1.884 | 49.282 | 59.233 | 88.882 | 299 | 46.55 | 12.89 |
| O | 4 | 1.804 | 48.328 | 58.811 | 88.644 | 293 | 45.59 | 12.62 |
| O | 2 | 1.835 | 49.549 | 59.571 | 89.093 | 305 | 47.32 | 13.13 |
| O | 4 | 1.792 | 49.380 | 59.575 | 89.105 | 305 | 47.32 | 13.14 |
| O | 2 | 1.816 | 48.365 | 58.630 | 88.505 | 288 | 45.17 | 12.46 |
| As | 4 | 1.798 | 30.168 | 48.101 | 82.553 | 610 | 4.75 | 1.27 |
| As | 2 | 1.792 | 29.947 | 48.025 | 82.517 | 605 | 4.71 | 1.26 |
| Ag | 2 | 2.123 | 10.277 | 40.096 | 78.234 | 117 | 0.47 | 0.12 |
| Au | 2 | 2.028 | 10.247 | 40.074 | 78.228 | 213 | 0.25 | 0.07 |
| Tl | 2 | 2.612 | 5.669 | 39.079 | 77.708 | 49 | 0.06 | 0.01 |

## Limits

The motion is harmonic, so the peaks are symmetric. These values have no error bar of their own. With the force constants interpolated between the supercell's own wave vectors, S32 has imaginary modes down to 0.42i THz, which are left out of any sum that meets them. At q = (3/23, 1/23, 3/23) in the conventional cell's reciprocal axes, interpolation gives 0.42i THz, and a supercell that holds that wave vector gives 0.49 THz. So that mode is an artefact of the interpolation. False softness tends to overstate the atoms' thermal motion, and makes other values that hang on the lowest modes less sure. No separate long-range electric term is added to the phonons, so the splitting of longitudinal from transverse optical modes is missing at Γ and rough near it.
